# Absorption with the atoms in motion: K6CaPbSe4O12F2, polymorph F1

The nominal charges in K6CaPbSe4O12F2 are K +1, Ca +2, Pb +2, Se +4, O -2 and F -1.

## Absorption with the atoms in motion, of K6CaPbSe4O12F2 in polymorph F1

Structure: F1-1 (P1), 52 atoms, which stands for 97% of the polymorph's weight at 300 K; these results are for that ordering alone

Displacing a supercell's atoms lets light drive transitions that the static crystal forbids, by momentum or by symmetry, and it shifts and smears the allowed ones. So the independent-particle spectrum of the main supercell of 104 atoms, from the calculation of the gap against temperature, is compared at rest and as displaced for 300 K. Each is VASP's, in r²SCAN+rVV10 at the held density, on a 3×2×2 mesh of 6 distinct wave vectors, with Gaussians of 0.1 eV. It is used up to 8.46 eV, within which the empty bands cover every transition. The density comes from one wave vector and the mesh need not have the crystal's symmetry, so directions that should be alike can differ a little.

### At rest

The least gap on the mesh is 4.4596 eV. VASP printed these diagonal components:

```
  frequency dependent IMAGINARY DIELECTRIC FUNCTION (independent particle, no local field effects) density-density
     E(ev)      X         Y         Z
    3.500000    0.000000    0.000000    0.000000
    3.600000    0.000000    0.000000    0.000000
    3.700000    0.000000    0.000000    0.000000
    3.800000    0.000000    0.000000    0.000000
    3.900000    0.000000    0.000000    0.000000
    4.000000    0.000000    0.000000    0.000000
    4.100000    0.000000    0.000000    0.000000
    4.200000    0.000000    0.000002    0.000000
    4.300000    0.000017    0.000690    0.000077
    4.400000    0.001708    0.042614    0.005285
    4.500000    0.045572    0.409201    0.070051
    4.600000    0.349197    0.875927    0.287208
    4.700000    1.007784    0.975646    0.625199
    4.800000    1.544835    1.212037    1.192636
    4.900000    1.799056    1.341560    1.698934
    5.000000    2.117297    1.171502    1.903590
    5.100000    2.240744    0.948099    2.024517
    5.200000    2.124132    1.049969    2.316934
    5.300000    2.173975    1.288421    2.627588
    5.400000    2.525352    1.607627    3.171660
    5.500000    2.841144    2.014925    3.536759
    5.600000    2.907796    2.081089    3.357333
    5.700000    2.965982    2.076766    2.826294
    5.800000    3.223139    2.358540    2.625725
    5.900000    3.242587    2.469733    3.233670
    6.000000    3.461280    2.554771    3.835706
    6.100000    3.320162    2.783800    3.726699
    6.200000    3.060711    2.853366    3.608031
    6.300000    3.088106    2.832180    3.674810
    6.400000    3.177218    2.566896    3.597090
    6.500000    3.043901    2.368986    3.684502
    6.600000    3.087098    2.345209    3.391861
    6.700000    3.293439    2.406915    3.422891
    6.800000    3.346025    2.406373    3.667491
    6.900000    3.190526    2.145260    3.437884
    7.000000    2.939042    1.806389    3.181725
    7.100000    3.023218    1.700992    3.080626
    7.200000    2.867020    1.473501    2.691562
    7.300000    2.701477    1.531909    2.759781
    7.400000    2.571550    1.598447    2.978077
    7.500000    2.344622    1.522841    2.839077
    7.600000    2.302120    1.554413    2.614549
    7.700000    2.370751    1.594285    2.469549
    7.800000    2.284527    1.682577    2.276954
    7.900000    2.095871    1.644839    2.171230
    8.000000    1.940306    1.609623    2.069480
    8.100000    1.929561    1.641527    2.067867
    8.200000    1.972733    1.654536    1.957071
    8.300000    1.982443    1.654884    1.837877
    8.400000    2.087577    1.593457    1.798369
```

### At 300 K, pattern 1, forward

The least gap on the mesh is 3.9502 eV. VASP printed these diagonal components:

```
  frequency dependent IMAGINARY DIELECTRIC FUNCTION (independent particle, no local field effects) density-density
     E(ev)      X         Y         Z
    3.500000    0.000000    0.000000    0.000000
    3.600000    0.000000    0.000000    0.000000
    3.700000    0.000020    0.000005    0.000001
    3.800000    0.001169    0.000365    0.000074
    3.900000    0.012363    0.005679    0.001277
    4.000000    0.041969    0.045465    0.009690
    4.100000    0.071454    0.207547    0.040989
    4.200000    0.224501    0.355781    0.129169
    4.300000    0.548533    0.368923    0.309338
    4.400000    0.887873    0.390268    0.458316
    4.500000    1.076811    0.585491    0.570282
    4.600000    0.997038    0.903488    1.000001
    4.700000    1.164310    1.088155    1.424651
    4.800000    1.468288    1.026431    1.798278
    4.900000    1.869454    0.993245    2.144311
    5.000000    2.343608    1.082792    2.519032
    5.100000    2.419570    1.361213    2.781423
    5.200000    2.495682    1.561618    2.784733
    5.300000    2.546476    1.770018    2.854308
    5.400000    2.505963    1.989397    3.078056
    5.500000    2.731536    2.105417    3.048249
    5.600000    3.168084    2.199666    2.949047
    5.700000    3.283015    2.363832    2.990228
    5.800000    3.267356    2.558366    3.192063
    5.900000    3.202423    2.604061    3.419704
    6.000000    3.112307    2.544940    3.623829
    6.100000    3.064457    2.482790    3.744085
    6.200000    3.148876    2.457290    3.744500
    6.300000    3.192038    2.351723    3.608306
    6.400000    3.165898    2.210001    3.493747
    6.500000    3.098366    2.085545    3.466286
    6.600000    3.121412    2.071264    3.512840
    6.700000    3.081934    1.992822    3.588806
    6.800000    3.133393    1.924188    3.486022
    6.900000    3.237854    1.891660    3.439504
    7.000000    3.194397    1.826313    3.341793
    7.100000    2.974850    1.770829    3.158636
    7.200000    2.785779    1.745873    3.008916
    7.300000    2.715359    1.703839    2.974997
    7.400000    2.681359    1.772439    2.945089
    7.500000    2.554281    1.823013    2.812650
    7.600000    2.435492    1.779920    2.702778
    7.700000    2.268714    1.735943    2.602784
    7.800000    2.189306    1.734348    2.468395
    7.900000    2.151361    1.791165    2.363060
    8.000000    2.122886    1.757465    2.139920
    8.100000    2.072793    1.692186    1.992513
    8.200000    2.064357    1.693076    1.957730
    8.300000    2.076769    1.708830    1.863471
    8.400000    2.032374    1.740943    1.859280
```

### At 300 K, pattern 1, reversed

The least gap on the mesh is 4.0451 eV. VASP printed these diagonal components:

```
  frequency dependent IMAGINARY DIELECTRIC FUNCTION (independent particle, no local field effects) density-density
     E(ev)      X         Y         Z
    3.500000    0.000000    0.000000    0.000000
    3.600000    0.000000    0.000000    0.000000
    3.700000    0.000000    0.000000    0.000000
    3.800000    0.000038    0.000053    0.000088
    3.900000    0.002785    0.003698    0.005393
    4.000000    0.039312    0.043022    0.055798
    4.100000    0.166142    0.130925    0.161354
    4.200000    0.333640    0.313527    0.337332
    4.300000    0.537747    0.711596    0.603198
    4.400000    0.746876    0.911971    0.847753
    4.500000    0.983299    0.951664    1.123087
    4.600000    1.323795    1.193706    1.337213
    4.700000    1.673495    1.382879    1.490492
    4.800000    1.920028    1.376381    1.968322
    4.900000    1.966759    1.311936    2.305580
    5.000000    2.103652    1.418096    2.343796
    5.100000    2.401741    1.703206    2.512674
    5.200000    2.709866    1.985739    2.677952
    5.300000    2.765967    2.088127    2.924699
    5.400000    2.900312    2.117301    3.059799
    5.500000    2.988510    2.231089    3.147584
    5.600000    3.224658    2.468369    3.197416
    5.700000    3.493506    2.579469    3.488570
    5.800000    3.536724    2.593381    3.713230
    5.900000    3.443991    2.625063    3.518591
    6.000000    3.438352    2.661734    3.486951
    6.100000    3.437747    2.671002    3.578994
    6.200000    3.368163    2.674360    3.713808
    6.300000    3.410770    2.537383    3.719019
    6.400000    3.506131    2.255268    3.771717
    6.500000    3.519934    2.216537    3.985265
    6.600000    3.372185    2.164466    3.829756
    6.700000    3.263878    2.143763    3.471325
    6.800000    3.112729    2.009774    3.278025
    6.900000    3.000476    1.821753    3.144006
    7.000000    2.892526    1.693214    2.937045
    7.100000    2.830313    1.697076    2.814204
    7.200000    2.697884    1.761472    2.729253
    7.300000    2.528391    1.783449    2.542655
    7.400000    2.346315    1.759678    2.397723
    7.500000    2.300261    1.818321    2.309357
    7.600000    2.264245    1.832340    2.233945
    7.700000    2.139289    1.723259    2.108106
    7.800000    2.038999    1.609249    1.981213
    7.900000    1.902012    1.509412    1.866695
    8.000000    1.904608    1.503948    1.776522
    8.100000    1.996793    1.479160    1.743351
    8.200000    2.096969    1.430749    1.820689
    8.300000    2.133948    1.466982    1.928806
    8.400000    2.243910    1.483582    1.992568
```

### At 300 K, pattern 2, forward

The least gap on the mesh is 4.0343 eV. VASP printed these diagonal components:

```
  frequency dependent IMAGINARY DIELECTRIC FUNCTION (independent particle, no local field effects) density-density
     E(ev)      X         Y         Z
    3.500000    0.000000    0.000000    0.000000
    3.600000    0.000000    0.000000    0.000000
    3.700000    0.000000    0.000000    0.000000
    3.800000    0.000015    0.000028    0.000016
    3.900000    0.001343    0.002787    0.001544
    4.000000    0.024229    0.055466    0.029617
    4.100000    0.139147    0.320038    0.173017
    4.200000    0.350555    0.610570    0.387431
    4.300000    0.613488    0.545277    0.489984
    4.400000    0.857291    0.556606    0.616641
    4.500000    1.149823    0.729953    0.902772
    4.600000    1.629341    0.813399    1.120109
    4.700000    1.937883    0.842265    1.261757
    4.800000    2.014236    1.087153    1.674125
    4.900000    1.950446    1.507322    2.358427
    5.000000    1.965799    1.681256    2.856173
    5.100000    2.106535    1.754000    2.745607
    5.200000    2.415563    1.819503    2.605126
    5.300000    2.660955    1.854789    2.795506
    5.400000    2.899752    1.901901    2.972708
    5.500000    2.971002    2.086228    2.833304
    5.600000    2.920985    2.336697    2.820010
    5.700000    3.015165    2.349135    2.861245
    5.800000    3.199803    2.319431    3.003884
    5.900000    3.129865    2.473547    3.164826
    6.000000    3.103628    2.516626    3.225452
    6.100000    3.038052    2.384060    3.265857
    6.200000    2.993393    2.170212    3.231465
    6.300000    2.988272    2.122824    3.307721
    6.400000    3.085723    2.078468    3.429498
    6.500000    3.180985    2.081690    3.632499
    6.600000    3.120734    2.075390    3.705767
    6.700000    3.143411    1.931357    3.578140
    6.800000    3.238387    1.842486    3.492323
    6.900000    3.121517    1.812739    3.322792
    7.000000    2.986680    1.896802    3.221890
    7.100000    2.931998    1.932191    3.081238
    7.200000    2.848228    1.876175    2.947594
    7.300000    2.646086    1.922224    2.817517
    7.400000    2.470394    1.904103    2.687057
    7.500000    2.410255    1.742384    2.677949
    7.600000    2.354204    1.686460    2.581315
    7.700000    2.215071    1.630479    2.395337
    7.800000    2.075716    1.554938    2.266742
    7.900000    1.969166    1.536589    2.145665
    8.000000    1.932186    1.619901    2.058924
    8.100000    1.920691    1.633706    1.997353
    8.200000    1.906794    1.562402    2.004760
    8.300000    1.944602    1.526927    2.012837
    8.400000    2.047730    1.536225    2.114908
```

### At 300 K, pattern 2, reversed

The least gap on the mesh is 3.9615 eV. VASP printed these diagonal components:

```
  frequency dependent IMAGINARY DIELECTRIC FUNCTION (independent particle, no local field effects) density-density
     E(ev)      X         Y         Z
    3.500000    0.000000    0.000000    0.000000
    3.600000    0.000000    0.000000    0.000000
    3.700000    0.000039    0.000001    0.000029
    3.800000    0.003353    0.000062    0.002367
    3.900000    0.047906    0.001181    0.030539
    4.000000    0.132747    0.006565    0.076347
    4.100000    0.144840    0.037795    0.130944
    4.200000    0.158792    0.154140    0.411689
    4.300000    0.275034    0.283342    0.680472
    4.400000    0.529585    0.467826    0.756713
    4.500000    0.859541    0.682931    0.967732
    4.600000    1.250576    0.943913    1.377791
    4.700000    1.519340    1.261626    1.838155
    4.800000    1.687344    1.572470    2.262753
    4.900000    1.785449    1.621485    2.475949
    5.000000    1.941002    1.544082    2.541287
    5.100000    2.102154    1.518646    2.638655
    5.200000    2.379575    1.612830    2.693414
    5.300000    2.683430    1.833718    2.755974
    5.400000    2.894189    2.004946    2.894094
    5.500000    2.910826    1.988734    2.991103
    5.600000    2.848170    2.033058    3.136106
    5.700000    2.906859    2.095766    3.474176
    5.800000    3.089689    2.185060    3.788489
    5.900000    3.139702    2.257620    3.700767
    6.000000    3.325267    2.318671    3.686704
    6.100000    3.299869    2.339168    3.949650
    6.200000    3.455173    2.406146    4.047958
    6.300000    3.584114    2.399595    3.764202
    6.400000    3.478126    2.363097    3.641674
    6.500000    3.584170    2.442281    3.502344
    6.600000    3.697526    2.460843    3.274080
    6.700000    3.598486    2.322279    3.131268
    6.800000    3.472672    2.084977    3.041762
    6.900000    3.361444    1.883408    2.989479
    7.000000    3.233260    1.838373    2.877745
    7.100000    3.096759    1.761325    2.783355
    7.200000    2.957117    1.662949    2.801094
    7.300000    2.747827    1.662324    2.692460
    7.400000    2.619137    1.659313    2.607731
    7.500000    2.544812    1.634735    2.503420
    7.600000    2.401360    1.587522    2.316089
    7.700000    2.328292    1.554668    2.292742
    7.800000    2.334905    1.654591    2.258195
    7.900000    2.312178    1.765389    2.154250
    8.000000    2.252172    1.695271    2.054324
    8.100000    2.201140    1.640596    1.969196
    8.200000    2.244378    1.650946    1.943842
    8.300000    2.335632    1.694912    2.000546
    8.400000    2.423349    1.717394    2.079960
```

### The onset and the weight

VASP's data file has the same curves more finely. Averaged over the three directions, over steps of 0.02 eV, and over each pair of arrangements, they are:

```
E (eV), at rest, pattern 1, pattern 2
3.74 0.0000 0.0000 0.0001
3.76 0.0000 0.0001 0.0002
3.78 0.0000 0.0001 0.0005
3.80 0.0000 0.0003 0.0010
3.82 0.0000 0.0006 0.0019
3.84 0.0000 0.0011 0.0035
3.86 0.0000 0.0019 0.0060
3.88 0.0000 0.0032 0.0095
3.90 0.0000 0.0053 0.0143
3.92 0.0000 0.0084 0.0202
3.94 0.0000 0.0130 0.0272
3.96 0.0000 0.0195 0.0351
3.98 0.0000 0.0282 0.0440
4.00 0.0000 0.0394 0.0543
4.02 0.0000 0.0531 0.0667
4.04 0.0000 0.0692 0.0823
4.06 0.0000 0.0875 0.1023
4.08 0.0000 0.1078 0.1274
4.10 0.0000 0.1299 0.1579
4.12 0.0000 0.1540 0.1930
4.14 0.0000 0.1806 0.2312
4.16 0.0000 0.2105 0.2706
4.18 0.0000 0.2443 0.3092
4.20 0.0000 0.2826 0.3453
4.22 0.0000 0.3251 0.3781
4.24 0.0000 0.3709 0.4075
4.26 0.0000 0.4186 0.4337
4.28 0.0001 0.4665 0.4579
4.30 0.0003 0.5131 0.4813
4.32 0.0007 0.5572 0.5054
4.34 0.0018 0.5985 0.5315
4.36 0.0041 0.6368 0.5606
4.38 0.0086 0.6728 0.5936
4.40 0.0169 0.7071 0.6311
4.42 0.0308 0.7406 0.6730
4.44 0.0524 0.7741 0.7195
4.46 0.0833 0.8082 0.7701
4.48 0.1245 0.8438 0.8245
4.50 0.1755 0.8820 0.8823
4.52 0.2345 0.9238 0.9427
4.54 0.2992 0.9697 1.0049
4.56 0.3669 1.0196 1.0676
4.58 0.4355 1.0722 1.1295
4.60 0.5041 1.1258 1.1890
4.62 0.5725 1.1786 1.2450
4.64 0.6417 1.2293 1.2974
4.66 0.7133 1.2777 1.3469
4.68 0.7889 1.3245 1.3950
4.70 0.8699 1.3707 1.4436
4.72 0.9565 1.4168 1.4943
4.74 1.0474 1.4628 1.5476
4.76 1.1399 1.5081 1.6033
4.78 1.2305 1.5517 1.6600
4.80 1.3160 1.5928 1.7162
4.82 1.3939 1.6309 1.7702
4.84 1.4627 1.6663 1.8208
4.86 1.5219 1.6999 1.8677
4.88 1.5717 1.7324 1.9105
4.90 1.6127 1.7653 1.9496
4.92 1.6463 1.7998 1.9851
4.94 1.6740 1.8369 2.0170
4.96 1.6971 1.8775 2.0450
4.98 1.7161 1.9217 2.0687
5.00 1.7305 1.9686 2.0880
5.02 1.7392 2.0169 2.1030
5.04 1.7421 2.0648 2.1146
5.06 1.7406 2.1111 2.1242
5.08 1.7379 2.1550 2.1335
5.10 1.7382 2.1965 2.1445
5.12 1.7448 2.2358 2.1586
5.14 1.7590 2.2729 2.1769
5.16 1.7797 2.3079 2.1993
5.18 1.8043 2.3400 2.2254
5.20 1.8304 2.3691 2.2545
5.22 1.8575 2.3953 2.2858
5.24 1.8874 2.4195 2.3192
5.26 1.9241 2.4429 2.3545
5.28 1.9711 2.4668 2.3918
5.30 2.0308 2.4917 2.4308
5.32 2.1024 2.5173 2.4704
5.34 2.1828 2.5428 2.5087
5.36 2.2674 2.5670 2.5435
5.38 2.3521 2.5889 2.5725
5.40 2.4347 2.6084 2.5941
5.42 2.5149 2.6261 2.6083
5.44 2.5930 2.6436 2.6164
5.46 2.6684 2.6625 2.6211
5.48 2.7381 2.6840 2.6250
5.50 2.7965 2.7089 2.6304
5.52 2.8370 2.7371 2.6381
5.54 2.8548 2.7679 2.6479
5.56 2.8488 2.8004 2.6591
5.58 2.8222 2.8339 2.6707
5.60 2.7817 2.8679 2.6826
5.62 2.7358 2.9020 2.6954
5.64 2.6924 2.9359 2.7107
5.66 2.6574 2.9694 2.7301
5.68 2.6341 3.0019 2.7545
5.70 2.6238 3.0330 2.7839
5.72 2.6263 3.0622 2.8168
5.74 2.6403 3.0887 2.8507
5.76 2.6644 3.1117 2.8824
5.78 2.6969 3.1301 2.9096
5.80 2.7361 3.1431 2.9307
5.82 2.7800 3.1503 2.9458
5.84 2.8268 3.1517 2.9562
5.86 2.8758 3.1485 2.9638
5.88 2.9272 3.1424 2.9705
5.90 2.9823 3.1358 2.9778
5.92 3.0421 3.1307 2.9863
5.94 3.1061 3.1291 2.9961
5.96 3.1713 3.1314 3.0070
5.98 3.2324 3.1372 3.0183
6.00 3.2829 3.1447 3.0293
6.02 3.3171 3.1518 3.0387
6.04 3.3318 3.1572 3.0453
6.06 3.3273 3.1604 3.0485
6.08 3.3070 3.1619 3.0483
6.10 3.2767 3.1633 3.0461
6.12 3.2431 3.1657 3.0436
6.14 3.2125 3.1698 3.0425
6.16 3.1897 3.1753 3.0438
6.18 3.1771 3.1807 3.0470
6.20 3.1745 3.1843 3.0506
6.22 3.1795 3.1840 3.0526
6.24 3.1881 3.1789 3.0512
6.26 3.1962 3.1686 3.0460
6.28 3.2001 3.1540 3.0376
6.30 3.1979 3.1365 3.0278
6.32 3.1888 3.1180 3.0186
6.34 3.1738 3.1004 3.0116
6.36 3.1548 3.0855 3.0081
6.38 3.1340 3.0743 3.0086
6.40 3.1139 3.0674 3.0130
6.42 3.0957 3.0642 3.0210
6.44 3.0798 3.0637 3.0321
6.46 3.0651 3.0641 3.0451
6.48 3.0498 3.0639 3.0585
6.50 3.0323 3.0618 3.0704
6.52 3.0117 3.0571 3.0788
6.54 2.9892 3.0495 3.0818
6.56 2.9675 3.0392 3.0788
6.58 2.9506 3.0265 3.0697
6.60 2.9421 3.0119 3.0555
6.62 2.9444 2.9959 3.0374
6.64 2.9578 2.9789 3.0168
6.66 2.9806 2.9612 2.9948
6.68 3.0095 2.9428 2.9725
6.70 3.0410 2.9237 2.9509
6.72 3.0719 2.9038 2.9307
6.74 3.0995 2.8833 2.9122
6.76 3.1216 2.8626 2.8952
6.78 3.1357 2.8426 2.8789
6.80 3.1391 2.8242 2.8620
6.82 3.1284 2.8080 2.8431
6.84 3.1012 2.7941 2.8215
6.86 3.0565 2.7818 2.7976
6.88 2.9960 2.7695 2.7728
6.90 2.9243 2.7557 2.7487
6.92 2.8482 2.7391 2.7275
6.94 2.7759 2.7193 2.7101
6.96 2.7148 2.6967 2.6966
6.98 2.6700 2.6724 2.6857
7.00 2.6434 2.6476 2.6757
7.02 2.6323 2.6235 2.6647
7.04 2.6306 2.6007 2.6514
7.06 2.6300 2.5795 2.6353
7.08 2.6221 2.5597 2.6171
7.10 2.6006 2.5410 2.5978
7.12 2.5633 2.5233 2.5789
7.14 2.5122 2.5061 2.5614
7.16 2.4534 2.4891 2.5454
7.18 2.3949 2.4720 2.5304
7.20 2.3450 2.4549 2.5154
7.22 2.3100 2.4377 2.4992
7.24 2.2930 2.4208 2.4809
7.26 2.2937 2.4045 2.4603
7.28 2.3083 2.3891 2.4378
7.30 2.3312 2.3749 2.4148
7.32 2.3557 2.3617 2.3925
7.34 2.3763 2.3496 2.3720
7.36 2.3887 2.3383 2.3541
7.38 2.3908 2.3275 2.3385
7.40 2.3821 2.3171 2.3247
7.42 2.3634 2.3069 2.3116
7.44 2.3367 2.2970 2.2983
7.46 2.3044 2.2874 2.2843
7.48 2.2696 2.2784 2.2689
7.50 2.2358 2.2696 2.2522
7.52 2.2062 2.2607 2.2341
7.54 2.1833 2.2508 2.2148
7.56 2.1682 2.2392 2.1948
7.58 2.1601 2.2250 2.1746
7.60 2.1572 2.2079 2.1545
7.62 2.1567 2.1882 2.1352
7.64 2.1564 2.1664 2.1168
7.66 2.1548 2.1431 2.0996
7.68 2.1509 2.1196 2.0838
7.70 2.1447 2.0964 2.0695
7.72 2.1362 2.0745 2.0571
7.74 2.1256 2.0543 2.0467
7.76 2.1128 2.0360 2.0380
7.78 2.0979 2.0192 2.0308
7.80 2.0812 2.0036 2.0242
7.82 2.0628 1.9886 2.0174
7.84 2.0425 1.9738 2.0097
7.86 2.0203 1.9591 2.0009
7.88 1.9962 1.9446 1.9910
7.90 1.9706 1.9307 1.9806
7.92 1.9448 1.9173 1.9702
7.94 1.9204 1.9044 1.9605
7.96 1.8994 1.8919 1.9516
7.98 1.8835 1.8796 1.9434
8.00 1.8735 1.8676 1.9355
8.02 1.8690 1.8562 1.9273
8.04 1.8689 1.8461 1.9188
8.06 1.8718 1.8380 1.9100
8.08 1.8758 1.8324 1.9014
8.10 1.8796 1.8297 1.8939
8.12 1.8818 1.8295 1.8880
8.14 1.8814 1.8316 1.8843
8.16 1.8777 1.8352 1.8829
8.18 1.8707 1.8395 1.8834
8.20 1.8614 1.8439 1.8856
8.22 1.8510 1.8481 1.8892
8.24 1.8412 1.8520 1.8942
8.26 1.8334 1.8557 1.9008
8.28 1.8281 1.8593 1.9092
8.30 1.8252 1.8632 1.9193
8.32 1.8241 1.8675 1.9312
8.34 1.8242 1.8724 1.9444
8.36 1.8247 1.8782 1.9583
8.38 1.8254 1.8848 1.9725
8.40 1.8265 1.8922 1.9866
8.42 1.8283 1.8999 2.0005
```

Each is summed from zero, a row standing for 0.01 eV on either side, and the table gives the photon energy by which the area reaches each value. Areas are used since the mesh leaves spikes in the curve itself.

| Area under ε₂ from zero (eV) | Reached at rest by (eV) | At 300 K, pattern 1 (eV) | At 300 K, pattern 2 (eV) | Shift (meV) |
| --- | --- | --- | --- | --- |
| 0.01 | 4.510 | 4.099 | 4.075 | −423 ± 12 |
| 0.03 | 4.575 | 4.200 | 4.173 | −389 ± 14 |
| 0.1 | 4.689 | 4.353 | 4.339 | −343 ± 7 |
| 0.3 | 4.857 | 4.591 | 4.588 | −268 ± 2 |
| 1 | 5.260 | 5.031 | 5.005 | −242 ± 13 |
| 3 | 6.006 | 5.793 | 5.802 | −209 ± 4 |

The area in each window, in eV, shows how the motion changes the absorption there.

| Window (eV) | At rest | At 300 K |
| --- | --- | --- |
| 3.5 to 4.0 | 0.0000 | 0.0029 ± 0.0009 |
| 4.0 to 4.5 | 0.0082 | 0.2074 ± 0.0009 |
| 4.5 to 5.0 | 0.5273 | 0.7538 ± 0.0262 |
| 5.0 to 5.5 | 1.0281 | 1.1900 ± 0.0113 |
| 5.5 to 6.0 | 1.4167 | 1.4658 ± 0.0455 |
| 6.0 to 6.5 | 1.5946 | 1.5423 ± 0.0236 |
| 6.5 to 7.0 | 1.4883 | 1.4439 ± 0.0060 |
| 7.0 to 7.5 | 1.2106 | 1.2230 ± 0.0090 |
| 7.5 to 8.0 | 1.0397 | 1.0314 ± 0.0005 |

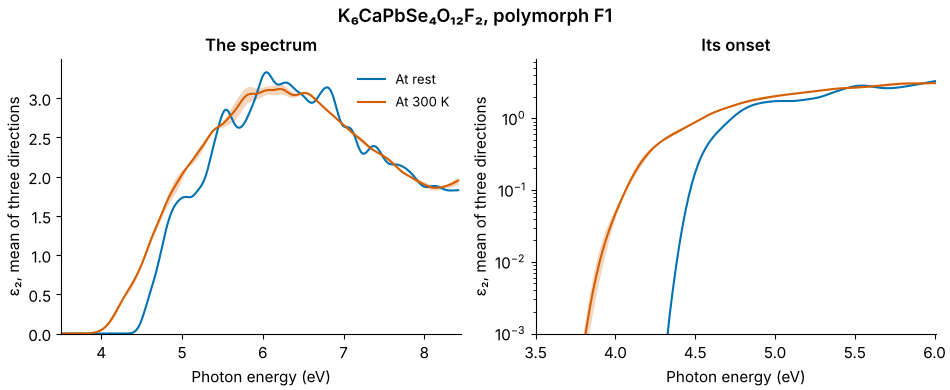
The imaginary part of the permittivity in a supercell of 104 atoms, at rest and displaced as at 300 K, on a linear and a logarithmic scale. The shading spans the two pairs of arrangements. Both curves have the same Gaussian smearing of 0.1 eV.

### Limits

The mesh's least gap at rest is 4.46 eV, against 4.44 eV at the wave vectors where the gap's shift is followed. A mesh this coarse can leave false peaks in either curve, and no finer one was tried.

The smallest areas can follow the smearing's tail and each arrangement's outermost levels, whose least gaps on the mesh are 3.95, 4.05, 4.03 and 3.96 eV. Those depend on the supercell's size, so these shifts aren't the gap's.

Electrons and holes don't interact, the gap is that of r²SCAN+rVV10, and spin–orbit coupling, thermal expansion and polar waves longer than the supercell are left out.

The bars are half the difference between two pairs of arrangements, and at least one in the last digit. They cover sampling alone, and two pairs can agree by chance.

The displacements are those of PET-MAD's harmonic phonons, and DFT's restoring work on them is 1.26 times the harmonic one.

### Wall time and hardware

VASP, r²SCAN+rVV10, self-consistent density and optical spectrum of a supercell of 104 atoms: a median of 44 min of wall time each (41 to 88 over 5 runs, to the nearest minute), on 60 virtual x86-64 CPUs of shared hosts, with one rank on each or on every other one
